# Compression and biaxial strain: Rb3Er2Cl3O12, polymorph S9

The nominal charges in Rb3Er2Cl3O12 are Rb +1, Er +3, Cl +5 and O -2.

## Compression and biaxial strain of Rb3Er2Cl3O12, polymorph S9

The elastic constants hold for small strains. These calculations go further, to see how the crystal stiffens under pressure, which of its bonds give way, and what it would cost to hold it to a substrate. They also follow its gap.

### The set-up

The settings and the unstrained structure are those of the elastic constants: VASP with plane waves up to 600 eV and r²SCAN+rVV10, in a cell of 40 atoms with a 3×3×1 k-mesh. There is no spin–orbit coupling. The 4f electrons of Er are frozen in the core, as in the trivalent ion, so any moment of theirs, its coupling to strain and any change of valence are left out. The spins are in the lowest collinear order that was found for this structure. Normal stresses first have the finite basis's offset taken off, which the strained cells put at 0.144 GPa, with tension positive, times the unstrained volume over the cell's own. The unstrained cell keeps a stress of 0.000 0.002 0.010 -0.001 0.002 -0.001 GPa, with tension positive and in the order xx, yy, zz, yz, xz, xy. All pressures, stresses and energies here are counted from the unstrained cell's. A gap is the least over the k-mesh and the two k-points at which an earlier k-mesh had its band edges, so an edge that moved elsewhere, or to another k-point that was equivalent before the strain, would be missed. The k-points are in the calculated cell's reciprocal vectors. A relaxation starts from a guess in the open learned potential PET-OMat, as far as that stays near the start, and DFT takes it to forces under 10 meV/Å, or 20 after eight points. One that doesn't get there may end by repeating its best geometry. For each point the listings have VASP's last cycle, its energy in eV and its stress, and then the largest force. The stress is in kbar, in the order xx, yy, zz, xy, yz, zx, and is positive in compression, so a tenth of the mean of the first three is a pressure in GPa. The unstrained cell's last point was:

```
DAV:  14    -0.466933932984E+03    0.80618E-07   -0.27606E-07  2160   0.532E-03
   1 F= -.46693393E+03 E0= -.46693393E+03  d E =-.316900E-11  mag=    12.0000
  in kB      -1.44532    -1.45991    -1.54557     0.01187     0.01100    -0.01564
```

The levels, in eV, are:

```
on the mesh  k = 0.3333 0.0000 0.0000  spin 2  highest filled 0.8541  lowest empty 1.1658
at an edge   k = 0.5000 0.0000 0.0000  spin 1  highest filled 0.8529  lowest empty 1.3915
at an edge   k = 0.0000 0.0000 0.5000  spin 1  highest filled 0.8507  lowest empty 1.3973
at an edge   k = 0.5000 0.0000 0.0000  spin 2  highest filled 0.8546  lowest empty 1.1601
at an edge   k = 0.0000 0.0000 0.5000  spin 2  highest filled 0.8527  lowest empty 1.1861
```

The gap is 1.1601 − 0.8546 = 0.3055 eV.

### Under pressure

At each pressure the cell and the atoms relax to the least enthalpy, E + PV. The cell keeps its atoms and whatever symmetry it has, so a transition that needs a larger or less symmetric one would not show. Space groups are those found within 0.01 Å.

At a target of 2.00 GPa the points were:

```
point 1
DAV:  33    -0.466170166699E+03   -0.63475E-06   -0.12838E-05  3784   0.231E-02
   1 F= -.46617017E+03 E0= -.46616964E+03  d E =-.104895E-02  mag=    11.9947
  in kB       6.93490    12.01703    15.81413     2.25645    -4.48865     1.80998
  largest force 4451.9 meV/Å
point 2
DAV:  51    -0.466524006694E+03    0.17461E-05   -0.35165E-06  2984   0.153E-02
   1 F= -.46652401E+03 E0= -.46652382E+03  d E =-.383111E-03  mag=    11.9979
  in kB      18.80380    12.70896    13.20428    -1.79187     2.40606    -0.86335
  largest force 1582.2 meV/Å
point 3
DAV:   5    -0.466497129767E+03   -0.88331E-06   -0.40852E-06  2800   0.157E-02
   1 F= -.46649713E+03 E0= -.46649713E+03  d E =-.219073E-05  mag=    12.0000
  in kB      17.80557    16.53880    15.28196     0.12332     0.65678     1.14715
  largest force 464.1 meV/Å
point 4
DAV:   5    -0.466450227924E+03   -0.10858E-05   -0.34498E-06  2856   0.185E-02
   1 F= -.46645023E+03 E0= -.46645012E+03  d E =-.209846E-03  mag=    11.9990
  in kB      16.99305    15.94234    11.93961    -0.30371     3.17459     2.95599
  largest force 2153.6 meV/Å
point 5
DAV:  25    -0.466412192511E+03   -0.20519E-06   -0.36646E-06  3120   0.130E-02
   1 F= -.46641219E+03 E0= -.46641219E+03  d E =-.158584E-11  mag=    12.0003
  in kB      18.90829    20.34938    20.07173    -0.32779    -0.41289     0.20075
  largest force 1049.8 meV/Å
point 6
DAV:  41    -0.466412204972E+03    0.45506E-06   -0.11811E-05  4200   0.192E-02
   1 F= -.46641220E+03 E0= -.46641220E+03  d E =-.355169E-13  mag=    11.9999
  in kB      18.55238    19.92293    19.72910    -0.33720    -0.41846     0.23111
  largest force 1052.2 meV/Å
point 7
DAV:  18    -0.466473524858E+03    0.19751E-05   -0.12844E-05  4240   0.176E-02
   1 F= -.46647352E+03 E0= -.46647352E+03  d E =-.201038E-05  mag=    12.0000
  in kB      15.22883    18.11798    15.68731     1.05238    -0.89391     2.56135
  largest force 2103.6 meV/Å
point 8
DAV:  24    -0.466489686389E+03    0.11397E-06   -0.31679E-06  2976   0.138E-02
   1 F= -.46648969E+03 E0= -.46648903E+03  d E =-.130358E-02  mag=    11.9993
  in kB      17.89250    15.68937    14.84350    -0.33390     2.63487    -0.95613
  largest force 2472.7 meV/Å
point 9
DAV:  18    -0.466511655606E+03    0.38667E-06   -0.82810E-06  3744   0.168E-02
   1 F= -.46651166E+03 E0= -.46651166E+03  d E =-.641619E-07  mag=    12.0000
  in kB      18.42425    18.69542    18.82242    -0.08416    -0.20250    -0.13116
  largest force 109.9 meV/Å
point 10
DAV:  13    -0.466535100949E+03    0.32223E-06   -0.16017E-05  4528   0.185E-02
   1 F= -.46653510E+03 E0= -.46653510E+03  d E =-.546375E-08  mag=    12.0000
  in kB      17.81669    17.79599    16.99656    -0.04216     0.30274     0.28688
  largest force 359.0 meV/Å
point 11
DAV:  14    -0.466550601213E+03    0.12053E-07   -0.12387E-05  4224   0.192E-02
   1 F= -.46655060E+03 E0= -.46655060E+03  d E =-.118792E-08  mag=    12.0000
  in kB      17.68996    17.19007    15.33703     0.21825     1.25196     0.68297
  largest force 708.4 meV/Å
point 12
DAV:  20    -0.466557497227E+03   -0.15520E-05   -0.60521E-06  3368   0.153E-02
   1 F= -.46655750E+03 E0= -.46655750E+03  d E =-.373833E-08  mag=    12.0000
  in kB      17.66030    17.80513    16.31496     0.23142     0.72399     0.90110
  largest force 326.4 meV/Å
point 13
DAV:  19    -0.466561566701E+03   -0.16657E-05   -0.50325E-06  3408   0.139E-02
   1 F= -.46656157E+03 E0= -.46656157E+03  d E =-.379733E-11  mag=    12.0000
  in kB      18.76831    18.10498    17.92053     0.15463     0.46262    -0.46201
  largest force 436.1 meV/Å
point 14
DAV:  15    -0.466565214347E+03   -0.14031E-05   -0.16075E-05  4536   0.215E-02
   1 F= -.46656521E+03 E0= -.46656521E+03  d E =-.408246E-11  mag=    12.0000
  in kB      18.23996    17.82996    17.18613    -0.13128     0.19293     0.44966
  largest force 284.0 meV/Å
point 15
DAV:  15    -0.466550475109E+03   -0.85981E-06   -0.84926E-06  3600   0.181E-02
   1 F= -.46655048E+03 E0= -.46655048E+03  d E =-.103164E-07  mag=    12.0000
  in kB      16.08526    16.42249    14.88104     0.98285     1.52757     0.64182
  largest force 1110.1 meV/Å
point 16
DAV:  14    -0.466568333185E+03    0.47731E-06   -0.18124E-05  4808   0.177E-02
   1 F= -.46656833E+03 E0= -.46656833E+03  d E =-.156088E-11  mag=    12.0000
  in kB      18.51611    18.19047    17.91477    -0.12262     0.09750     0.08681
  largest force 78.0 meV/Å
point 17
DAV:  12    -0.466572606997E+03   -0.10889E-05   -0.67913E-06  3848   0.144E-02
   1 F= -.46657261E+03 E0= -.46657261E+03  d E =-.212684E-10  mag=    12.0000
  in kB      18.08661    17.99208    17.21755     0.12670     0.52527     0.02527
  largest force 340.1 meV/Å
point 18
DAV:  18    -0.466569884070E+03    0.13180E-05   -0.62353E-06  3944   0.156E-02
   1 F= -.46656988E+03 E0= -.46656988E+03  d E =-.549692E-11  mag=    12.0000
  in kB      16.56755    17.89180    16.67274     0.53337     0.74362     0.62372
  largest force 491.3 meV/Å
point 19
DAV:  14    -0.466555779622E+03    0.13302E-05   -0.11232E-05  3952   0.172E-02
   1 F= -.46655578E+03 E0= -.46655578E+03  d E =-.191994E-10  mag=    12.0000
  in kB      15.29332    17.15334    15.76590     1.26092     1.22381     0.85557
  largest force 805.3 meV/Å
point 20
DAV:  17    -0.466560782069E+03   -0.11946E-05   -0.29981E-06  2944   0.148E-02
   1 F= -.46656078E+03 E0= -.46656078E+03  d E =-.130855E-12  mag=    12.0000
  in kB      18.85759    18.83390    18.49997    -0.06691    -0.06124     0.00903
  largest force 165.9 meV/Å
point 21
DAV:  16    -0.466568939487E+03   -0.23660E-06   -0.37909E-06  3160   0.146E-02
   1 F= -.46656894E+03 E0= -.46656894E+03  d E =-.497419E-12  mag=    12.0000
  in kB      19.34641    18.29879    18.54281    -0.06988     0.19743    -0.51041
  largest force 298.7 meV/Å
point 22
DAV:  14    -0.466571549129E+03   -0.71789E-06   -0.34647E-06  3120   0.143E-02
   1 F= -.46657155E+03 E0= -.46657155E+03  d E =-.173165E-11  mag=    12.0000
  in kB      16.45596    17.53280    16.65350     0.65377     0.14805     0.93401
  largest force 509.3 meV/Å
point 23
DAV:  14    -0.466573370380E+03    0.18487E-05   -0.14262E-05  4320   0.162E-02
   1 F= -.46657337E+03 E0= -.46657337E+03  d E =-.113276E-12  mag=    12.0000
  in kB      18.60929    18.36809    18.40580     0.01859     0.09133    -0.21443
  largest force 107.6 meV/Å
point 24
DAV:   9    -0.466577089843E+03   -0.23804E-06   -0.10565E-05  4320   0.210E-02
   1 F= -.46657709E+03 E0= -.46657709E+03  d E =-.213439E-13  mag=    12.0000
  in kB      17.89175    18.20916    17.57065     0.08867    -0.02980     0.50442
  largest force 171.4 meV/Å
point 25
DAV:  12    -0.466578111350E+03   -0.75514E-06   -0.50411E-06  3424   0.143E-02
   1 F= -.46657811E+03 E0= -.46657811E+03  d E =-.126587E-12  mag=    12.0000
  in kB      17.21815    17.84424    18.04134     0.50559     0.31500    -0.09873
  largest force 324.0 meV/Å
point 26
DAV:  10    -0.466577888209E+03   -0.53119E-06   -0.10428E-05  4024   0.175E-02
   1 F= -.46657789E+03 E0= -.46657789E+03  d E =-.130084E-11  mag=    12.0000
  in kB      18.03002    17.99466    17.48942     0.26557     0.38613     0.01798
  largest force 200.5 meV/Å
point 27
DAV:  12    -0.466575453837E+03   -0.60159E-06   -0.39428E-06  3208   0.144E-02
   1 F= -.46657545E+03 E0= -.46657545E+03  d E =-.169459E-13  mag=    12.0000
  in kB      18.30244    19.21874    18.67300    -0.47218    -0.55713     0.62175
  largest force 497.2 meV/Å
point 28
DAV:  14    -0.466578725406E+03    0.51547E-06   -0.18945E-06  2800   0.144E-02
   1 F= -.46657873E+03 E0= -.46657873E+03  d E =-.595421E-12  mag=    12.0000
  in kB      18.51593    18.41473    18.49445     0.12340    -0.20476    -0.06084
  largest force 104.6 meV/Å
point 29
DAV:   9    -0.466578255046E+03   -0.17396E-05   -0.34327E-06  3432   0.164E-02
   1 F= -.46657826E+03 E0= -.46657826E+03  d E =-.110213E-12  mag=    12.0000
  in kB      18.63980    18.84688    18.39308    -0.35959    -0.02748     0.05202
  largest force 163.2 meV/Å
point 30
DAV:  11    -0.466577598992E+03   -0.11089E-05   -0.46741E-06  3648   0.188E-02
   1 F= -.46657760E+03 E0= -.46657760E+03  d E =-.222131E-11  mag=    12.0000
  in kB      18.18124    18.25193    18.27035     0.15954    -0.00593     0.11773
  largest force 201.8 meV/Å
point 31
DAV:  30    -0.466577601157E+03    0.41194E-06   -0.23064E-06  3008   0.156E-02
   1 F= -.46657760E+03 E0= -.46657760E+03  d E =-.533550E-12  mag=    11.9999
  in kB      18.18258    18.25019    18.30389     0.16439    -0.01036     0.11720
  largest force 201.5 meV/Å
point 32
DAV:  10    -0.466580375558E+03   -0.14590E-05   -0.12833E-05  4376   0.197E-02
   1 F= -.46658038E+03 E0= -.46658038E+03  d E =-.332773E-13  mag=    12.0000
  in kB      18.38007    18.41296    18.28481     0.03766     0.02760     0.01948
  largest force 27.9 meV/Å
```

The last point's cell, positions and forces are:

```
  volume of cell :      711.33
      direct lattice vectors                 reciprocal lattice vectors
     6.281374173 -0.077667944  0.120890469     0.159245013  0.027805175  0.015568306
    -1.123104479  6.417285377  0.026659754     0.001764295  0.156102098  0.008618820
    -1.558236633 -0.956764469 17.647675442    -0.001093529 -0.000426290  0.056545020

 POSITION                                       TOTAL-FORCE (eV/Angst)
 -----------------------------------------------------------------------------------
      3.73152      4.98068      1.27493        -0.000115     -0.000537      0.000704
      4.09076      5.57910      2.61060         0.000712     -0.000611     -0.000119
      2.31954      1.42811      3.12923         0.001036      0.000038      0.002599
      2.91588     -0.14829     10.65472        -0.013665      0.007722      0.011924
     -0.43785      1.45345      9.97083        -0.002593     -0.000816      0.018782
      1.25959     -0.01193      0.87516         0.000139      0.000147     -0.000667
      4.48115      5.71979      7.90516         0.005067     -0.006660     -0.008384
      1.22084      1.83565      7.73170         0.003174     -0.004340      0.006332
      1.79346     -0.15752     11.10376         0.009497     -0.008831     -0.009149
      4.44358     -0.49430      8.14266        -0.010802      0.006956      0.011147
      1.87095      0.95763      8.25161        -0.006561      0.008832     -0.010601
     -0.84183      1.00464     11.01832         0.004028      0.001633     -0.014444
      4.64214      2.17466      1.53068         0.000077     -0.000705     -0.001125
      4.99599      2.77237      2.86759        -0.000192     -0.000431      0.002455
      1.19402      4.96152      2.86580         0.000857     -0.000634      0.002289
      2.21988      2.74394     10.67783        -0.019410      0.007649      0.018484
     -1.80370      4.78051     10.39730        -0.000862      0.000973     -0.007041
      1.25000      2.87754      1.17454         0.000548     -0.000722     -0.000115
      3.94751      2.87803      8.48687        -0.006344     -0.001746      0.009711
      0.79904      4.61938      7.71973        -0.001751      0.004579     -0.016032
      1.42469      3.40263     11.30959         0.019721     -0.004640     -0.013075
      4.71856      2.44529      7.66412         0.006264      0.000281     -0.007593
      0.51103      4.37850      8.86685         0.005214     -0.001711      0.011727
     -1.37948      3.90225     11.10584        -0.000961     -0.001894      0.007020
      3.02065      5.09709     13.48859         0.001303     -0.000215      0.001597
      2.78250      3.66402      5.48197        -0.000445     -0.000608      0.001553
     -1.86561      3.24604     16.17796         0.001091     -0.000137     -0.002078
      0.49405      1.68378     13.72102         0.000688     -0.001034     -0.002729
      2.13801     -0.32672     16.59006         0.000997     -0.000269     -0.001373
     -0.15193      0.76434      5.02995         0.000097      0.000776      0.001148
      3.03407      0.37616      5.43639         0.001216     -0.000562     -0.001803
     -1.06957      0.11180     16.22955         0.000262      0.000645     -0.003879
     -0.09602      4.89573     13.78352        -0.000037      0.000320     -0.000235
      1.31220      2.78403     16.62070         0.000447     -0.000823     -0.003198
     -0.40259      4.05317      5.06698         0.000844      0.000068     -0.001007
      3.60991      1.86186     13.40133        -0.000230     -0.000718      0.002123
      0.34762      1.21082      2.34805         0.000236      0.000041     -0.002304
      3.22756      0.20459      1.65364         0.000632     -0.001046     -0.000628
     -0.28694      4.35257      1.31523         0.000697     -0.001071      0.000064
      2.73634      3.48770      2.72237        -0.000879      0.000100     -0.002080
 -----------------------------------------------------------------------------------
    total drift:                               -0.008401      0.012552      0.002025
```

The levels, in eV, are:

```
on the mesh  k = 0.0000 0.0000 0.0000  spin 2  highest filled 1.5694  lowest empty 1.8808
on the mesh  k = 0.3333 0.0000 0.0000  spin 2  highest filled 1.5678  lowest empty 1.8752
at an edge   k = 0.5000 0.0000 0.0000  spin 1  highest filled 1.5648  lowest empty 2.2119
at an edge   k = 0.0000 0.0000 0.5000  spin 1  highest filled 1.5637  lowest empty 2.1882
at an edge   k = 0.5000 0.0000 0.0000  spin 2  highest filled 1.5669  lowest empty 1.8788
at an edge   k = 0.0000 0.0000 0.5000  spin 2  highest filled 1.5697  lowest empty 1.8800
```

The gap is 1.8752 − 1.5697 = 0.3055 eV.

Together, the points are:

| pressure (GPa) | volume (Å³/atom) | energy (meV/atom) | a, b, c (Å) | space group | gap (eV) | cell's moment (μB) | largest atom's moment (μB) | Er–O (Å) | Rb–O (Å) |
| --- | --- | --- | --- | --- | --- | --- | --- | --- | --- |
| 0.000 | 20.054 | 0.00 | 6.3306, 6.5887, 19.6372 | P1 | 0.305 | 12.00 | 0.59 | 2.3193 | 3.0773 |
| 2.003 | 17.783 | 8.84 | 6.2830, 6.5149, 17.7422 | P1 | 0.305 | 12.00 | 0.59 | 2.3051 | 3.0133 |

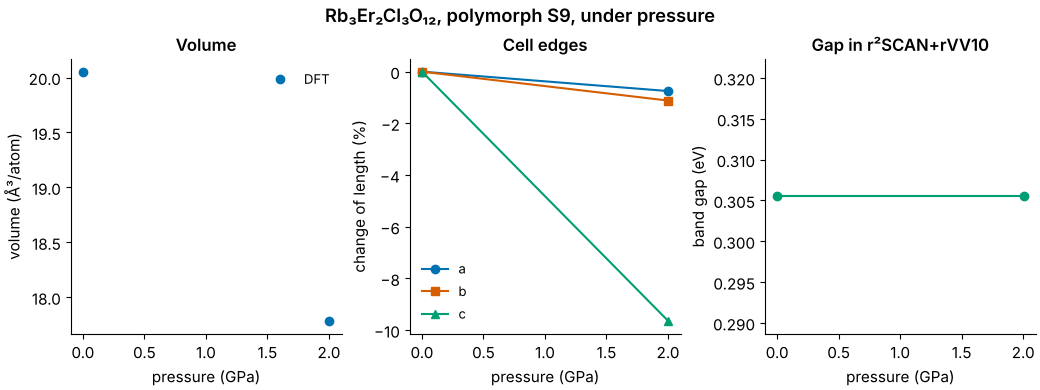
The volume of polymorph S9 against pressure (left), and the change in its cell's edges (middle) and its gap in DFT (right). That is the conventional P1 cell of these runs, whose a, b and c at rest are 6.33, 6.59 and 19.64 Å. At 2.00 GPa the volume is 11.3% smaller than at rest.

### As a strained film

The (0 0 1) planes are the lattice's most widely spaced, with the normal (0.01, 0.00, 1.00), and are the one orientation tried for a film. That plane is stretched or squeezed equally in all directions, as a substrate would hold it, with a positive misfit for a stretch, while the atoms, the thickness and the tilt of the cell's third axis relax. The cell is bulk crystal, with no surface or interface.

At a misfit of -2.0% the points were:

```
point 1
DAV:  36    -0.466660457862E+03    0.18222E-05   -0.22191E-06  2904   0.152E-02
   1 F= -.46666046E+03 E0= -.46666046E+03  d E =-.259444E-18  mag=    11.9998
  in kB      29.67609    24.63484    14.61590    -2.45155     0.54282    -4.09637
  largest force 1054.6 meV/Å
point 2
DAV:  40    -0.466782303446E+03   -0.86635E-07   -0.10451E-05  3136   0.191E-02
   1 F= -.46678230E+03 E0= -.46678230E+03  d E =-.281078E-06  mag=    12.0000
  in kB      15.54219    12.60057    -0.46874     0.24286     0.28052    -0.74659
  largest force 128.4 meV/Å
point 3
DAV:  15    -0.466785000659E+03   -0.48853E-06   -0.57335E-06  3328   0.142E-02
   1 F= -.46678500E+03 E0= -.46678500E+03  d E =-.623202E-11  mag=    12.0000
  in kB      15.54964    12.58353    -1.34188     0.32418     0.06158    -0.08830
  largest force 32.6 meV/Å
point 4
DAV:  16    -0.466785885043E+03    0.12825E-05   -0.82813E-06  3840   0.175E-02
   1 F= -.46678589E+03 E0= -.46678589E+03  d E =-.124979E-10  mag=    12.0000
  in kB      15.06124    12.27016    -1.85839     0.34048     0.09895     0.14222
  largest force 54.4 meV/Å
point 5
DAV:  17    -0.466786759030E+03    0.10866E-05   -0.27192E-06  2960   0.148E-02
   1 F= -.46678676E+03 E0= -.46678676E+03  d E =-.404076E-08  mag=    12.0000
  in kB      14.71384    12.15528    -1.91275     0.30557     0.15006     0.10539
  largest force 50.0 meV/Å
point 6
DAV:  13    -0.466787314273E+03    0.91365E-06   -0.97709E-06  3648   0.176E-02
   1 F= -.46678731E+03 E0= -.46678731E+03  d E =-.461670E-08  mag=    12.0000
  in kB      14.82864    12.19729    -1.74919     0.27717     0.11460    -0.08428
  largest force 14.7 meV/Å
point 7
DAV:  14    -0.466788240220E+03   -0.13171E-05   -0.11383E-05  4152   0.180E-02
   1 F= -.46678824E+03 E0= -.46678824E+03  d E =-.103632E-08  mag=    12.0000
  in kB      14.93454    12.41688    -1.44904     0.13869     0.06421    -0.25032
  largest force 55.3 meV/Å
point 8
DAV:  13    -0.466787703272E+03    0.14769E-05   -0.12916E-05  3656   0.218E-02
   1 F= -.46678770E+03 E0= -.46678770E+03  d E =-.847900E-09  mag=    12.0000
  in kB      14.87231    12.21124    -1.62427     0.20055     0.06416    -0.15548
  largest force 11.4 meV/Å
point 9
DAV:  11    -0.466788241297E+03    0.33290E-06   -0.12067E-05  4232   0.165E-02
   1 F= -.46678824E+03 E0= -.46678824E+03  d E =-.152063E-08  mag=    12.0000
  in kB      14.84163    12.25395    -1.56519     0.18674     0.06283    -0.10391
  largest force 14.6 meV/Å
```

The last point's cell, positions and forces are:

```
  volume of cell :      779.76
      direct lattice vectors                 reciprocal lattice vectors
     6.203893273 -0.003027696 -0.034357770     0.161299811  0.026066502  0.017693044
    -1.035660188  6.373195732  0.052273390     0.000120489  0.156861664  0.007933311
    -2.002874725 -0.996155663 19.726940006     0.000280611 -0.000370260  0.050701893

 POSITION                                       TOTAL-FORCE (eV/Angst)
 -----------------------------------------------------------------------------------
      3.52577      4.77343      1.41373         0.000473      0.000017      0.001451
      3.93451      5.38756      2.72902         0.000801     -0.000577      0.000013
      2.16790      1.23257      3.34055         0.000364      0.002631     -0.008906
      2.24567     -0.11878     11.65952        -0.000752      0.002880      0.007238
     -0.63585      1.52041     11.51454        -0.011710     -0.000655      0.005611
     -0.00816      6.18025      1.07293         0.005261      0.000661      0.000268
      3.95328      5.70371      8.44921        -0.007002      0.003163     -0.002400
      1.30494      1.57721      8.12338         0.000167      0.002801     -0.000604
      1.89277      0.28739     12.74174        -0.000380     -0.001461     -0.001944
      4.19057     -0.35672      9.25065         0.005814     -0.002905      0.001730
      1.14210      1.19762      9.26025        -0.000932     -0.003197      0.000036
     -1.39770      1.43711     12.44887         0.010876     -0.000023     -0.003893
      4.42283      2.01415      1.64784         0.000139      0.001483     -0.000257
      4.82694      2.62925      2.96366         0.001506      0.002084     -0.004103
      1.03778      4.76605      3.04803         0.000653     -0.003343     -0.004165
      2.06889      3.20049     11.53854         0.000490      0.000375      0.003127
     -1.37669      4.64770     11.51503         0.006498     -0.005706      0.011763
      1.10470      2.64489      1.37329         0.006065      0.007524     -0.002852
      3.86889      2.80994      9.20119        -0.007775      0.004066      0.005854
      0.60682      4.80909      8.14645         0.001469      0.003066     -0.002591
      1.76622      3.45841     12.68142        -0.001573      0.000682     -0.000345
      4.57243      2.46900      8.27944         0.004709     -0.002654     -0.005077
      0.61514      4.32870      9.25456        -0.001050     -0.003329      0.000180
     -1.24482      4.43366     12.69766        -0.003722      0.002503     -0.008861
      3.00971      5.54925     15.10655         0.002265      0.002208      0.000552
      2.68136      3.50354      5.73044         0.001282     -0.000715     -0.002320
      3.68932      2.96997     18.35459         0.000642     -0.002554     -0.001600
      0.36999      2.12505     15.60009        -0.000137      0.002230      0.001568
      1.48201     -0.57757     18.74192        -0.002751     -0.000873     -0.000613
     -0.27292      0.57551      5.33184        -0.000754      0.000542     -0.004344
      2.87795      0.26084      5.70344        -0.008123     -0.007069      0.004800
     -1.67118     -0.15549     18.37358        -0.005462     -0.008022      0.002282
     -0.06637      5.32998     15.60275         0.006517      0.009268     -0.002038
      0.62972      2.52365     18.80082        -0.006297     -0.005370      0.004135
     -0.46020      3.84143      5.35578        -0.002324     -0.005471      0.000676
      3.46290      2.35844     15.13081         0.004729      0.005513      0.000326
      0.18556      0.98005      2.59054        -0.000383     -0.003520      0.004639
      3.00340      0.05203      1.77540        -0.000064      0.004501     -0.002564
     -0.42216      4.12286      1.50828        -0.000495      0.003414     -0.001323
      2.57243      3.29261      2.90720         0.000966     -0.004166      0.004553
 -----------------------------------------------------------------------------------
    total drift:                               -0.011852     -0.006157      0.022247
```

The levels, in eV, are:

```
on the mesh  k = 0.3333 0.0000 0.0000  spin 2  highest filled 1.0784  lowest empty 1.3108
at an edge   k = 0.5000 0.0000 0.0000  spin 1  highest filled 1.0765  lowest empty 1.5711
at an edge   k = 0.0000 0.0000 0.5000  spin 1  highest filled 1.0720  lowest empty 1.5778
at an edge   k = 0.5000 0.0000 0.0000  spin 2  highest filled 1.0789  lowest empty 1.3031
at an edge   k = 0.0000 0.0000 0.5000  spin 2  highest filled 1.0746  lowest empty 1.3385
```

The gap is 1.3031 − 1.0789 = 0.2242 eV.

At a misfit of +2.0% the points were:

```
point 1
DAV:  36    -0.466693463567E+03    0.12144E-05   -0.57211E-06  3392   0.166E-02
   1 F= -.46669346E+03 E0= -.46669346E+03  d E =-.268565E-08  mag=    11.9998
  in kB     -26.28191   -22.04285   -15.19828     1.95897    -0.58431     3.58045
  largest force 973.2 meV/Å
point 2
DAV:  19    -0.466791277624E+03   -0.24546E-06   -0.33354E-06  3128   0.170E-02
   1 F= -.46679128E+03 E0= -.46679128E+03  d E =-.340601E-15  mag=    12.0000
  in kB     -15.81537   -12.56095    -1.94108     1.02558    -0.50152     0.21041
  largest force 112.9 meV/Å
point 3
DAV:  17    -0.466791922508E+03   -0.15871E-05   -0.18776E-05  3840   0.168E-02
   1 F= -.46679192E+03 E0= -.46679192E+03  d E =-.193257E-11  mag=    12.0000
  in kB     -16.15347   -12.83366    -1.18839     1.14080     0.27157     0.08314
  largest force 103.2 meV/Å
point 4
DAV:  18    -0.466795646429E+03   -0.19629E-05   -0.43865E-06  3136   0.150E-02
   1 F= -.46679565E+03 E0= -.46679565E+03  d E =-.419928E-11  mag=    12.0000
  in kB     -16.33457   -13.81975    -1.49275     0.86778     0.11018    -0.05833
  largest force 72.3 meV/Å
point 5
DAV:  16    -0.466797095996E+03    0.38620E-06   -0.35083E-06  3128   0.130E-02
   1 F= -.46679710E+03 E0= -.46679710E+03  d E =-.113571E-11  mag=    12.0000
  in kB     -16.32214   -13.43498    -1.93179     1.00505    -0.12418     0.17287
  largest force 43.5 meV/Å
point 6
DAV:  15    -0.466797825333E+03   -0.11553E-06   -0.38794E-06  3112   0.155E-02
   1 F= -.46679783E+03 E0= -.46679783E+03  d E =-.142144E-13  mag=    12.0000
  in kB     -16.02241   -13.09782    -1.67410     1.08239    -0.09114     0.21862
  largest force 61.9 meV/Å
point 7
DAV:  12    -0.466798216389E+03    0.16611E-05   -0.11063E-05  3880   0.181E-02
   1 F= -.46679822E+03 E0= -.46679822E+03  d E =-.720097E-15  mag=    12.0000
  in kB     -16.10850   -13.14630    -1.72512     1.11343     0.02594     0.25791
  largest force 69.7 meV/Å
point 8
DAV:  34    -0.466777893425E+03   -0.92486E-06   -0.13702E-06  2464   0.113E-02
   1 F= -.46677789E+03 E0= -.46677789E+03  d E =-.838739E-12  mag=    12.0000
  in kB     -17.58435   -13.39010    -3.63647     1.73769     0.41499     1.68886
  largest force 607.8 meV/Å
point 9
DAV:  19    -0.466797730577E+03   -0.11495E-05   -0.86161E-06  4152   0.175E-02
   1 F= -.46679773E+03 E0= -.46679773E+03  d E =-.431545E-12  mag=    12.0000
  in kB     -15.71276   -13.24118    -1.22061     0.99985     0.22822    -0.15434
  largest force 159.1 meV/Å
point 10
DAV:  10    -0.466798977676E+03   -0.83261E-06   -0.86806E-06  3960   0.153E-02
   1 F= -.46679898E+03 E0= -.46679898E+03  d E =-.283965E-13  mag=    12.0000
  in kB     -16.05040   -13.21786    -1.39898     1.10600     0.07648     0.21360
  largest force 60.7 meV/Å
point 11
DAV:  12    -0.466799264263E+03   -0.40968E-06   -0.10886E-05  3720   0.145E-02
   1 F= -.46679926E+03 E0= -.46679926E+03  d E =-.515567E-13  mag=    12.0000
  in kB     -16.19303   -13.25930    -1.92931     1.11690     0.07246     0.17920
  largest force 76.8 meV/Å
point 12
DAV:  14    -0.466799283704E+03   -0.69075E-06   -0.40079E-06  2944   0.146E-02
   1 F= -.46679928E+03 E0= -.46679928E+03  d E =-.382566E-13  mag=    12.0000
  in kB     -16.00684   -13.18812    -1.73840     1.09686     0.05166     0.10157
  largest force 32.6 meV/Å
point 13
DAV:  10    -0.466799642695E+03   -0.35964E-06   -0.53412E-06  3560   0.130E-02
   1 F= -.46679964E+03 E0= -.46679964E+03  d E =-.816335E-13  mag=    12.0000
  in kB     -15.93990   -13.13184    -1.81913     1.10285     0.05266     0.05515
  largest force 36.2 meV/Å
point 14
DAV:  11    -0.466799983415E+03    0.11442E-05   -0.10660E-05  4016   0.147E-02
   1 F= -.46679998E+03 E0= -.46679998E+03  d E =-.109206E-12  mag=    12.0000
  in kB     -15.94735   -13.16271    -1.85324     1.10978     0.03148     0.00657
  largest force 29.5 meV/Å
point 15
DAV:  16    -0.466800181828E+03   -0.62991E-06   -0.97837E-06  3280   0.153E-02
   1 F= -.46680018E+03 E0= -.46680018E+03  d E =-.695765E-11  mag=    12.0000
  in kB     -15.97732   -13.31316    -1.26740     1.08457    -0.07101    -0.00182
  largest force 123.2 meV/Å
point 16
DAV:  11    -0.466800495706E+03    0.32400E-06   -0.93682E-06  3656   0.156E-02
   1 F= -.46680050E+03 E0= -.46680050E+03  d E =-.551782E-12  mag=    12.0000
  in kB     -15.87851   -13.12311    -2.05791     1.06834     0.05827    -0.03424
  largest force 128.9 meV/Å
point 17
DAV:  11    -0.466801164134E+03   -0.19263E-05   -0.13065E-05  4480   0.206E-02
   1 F= -.46680116E+03 E0= -.46680116E+03  d E =-.408922E-12  mag=    12.0000
  in kB     -15.91541   -13.14228    -2.10378     1.14277    -0.04304     0.04579
  largest force 105.4 meV/Å
point 18
DAV:  13    -0.466801826531E+03   -0.10645E-05   -0.39447E-06  3544   0.148E-02
   1 F= -.46680183E+03 E0= -.46680183E+03  d E =-.122261E-12  mag=    12.0000
  in kB     -15.88189   -13.17869    -1.44471     1.13364    -0.06630     0.18071
  largest force 66.3 meV/Å
point 19
DAV:  12    -0.466802254257E+03   -0.16844E-07   -0.77939E-06  3896   0.147E-02
   1 F= -.46680225E+03 E0= -.46680225E+03  d E =-.133959E-11  mag=    12.0000
  in kB     -15.97915   -13.21325    -1.78468     1.18461     0.05978     0.19034
  largest force 110.1 meV/Å
point 20
DAV:  15    -0.466798611263E+03    0.80816E-06   -0.80378E-06  3880   0.164E-02
   1 F= -.46679861E+03 E0= -.46679861E+03  d E =-.128893E-15  mag=    12.0000
  in kB     -16.64028   -13.34154    -3.20501     1.44236     0.42828     0.38220
  largest force 632.1 meV/Å
point 21
DAV:  13    -0.466801720107E+03    0.18410E-06   -0.11014E-05  4536   0.156E-02
   1 F= -.46680172E+03 E0= -.46680172E+03  d E =-.133281E-17  mag=    12.0000
  in kB     -15.45060   -12.93261    -1.44830     1.00556     0.01531     0.05201
  largest force 196.9 meV/Å
point 22
DAV:  14    -0.466802688101E+03    0.43678E-06   -0.55954E-06  3640   0.130E-02
   1 F= -.46680269E+03 E0= -.46680269E+03  d E =-.107038E-11  mag=    12.0000
  in kB     -15.91150   -13.21181    -1.72381     1.16932     0.00325     0.11737
  largest force 67.7 meV/Å
point 23
DAV:  10    -0.466802486083E+03   -0.34650E-06   -0.12389E-05  4272   0.189E-02
   1 F= -.46680249E+03 E0= -.46680249E+03  d E =-.156039E-11  mag=    12.0000
  in kB     -15.72254   -13.05224    -1.45927     1.10423     0.05913     0.08989
  largest force 36.7 meV/Å
point 24
DAV:   7    -0.466802665890E+03   -0.37086E-06   -0.18084E-05  4152   0.197E-02
   1 F= -.46680267E+03 E0= -.46680267E+03  d E =-.906511E-12  mag=    12.0000
  in kB     -15.65456   -12.97623    -1.23163     1.14411    -0.00538     0.12335
  largest force 16.4 meV/Å
```

The last point's cell, positions and forces are:

```
  volume of cell :      821.95
      direct lattice vectors                 reciprocal lattice vectors
     6.457075123 -0.003141401 -0.042027611     0.155003014  0.025269523  0.018719274
    -1.078415721  6.633451753 -0.024919394     0.000138636  0.150811285  0.010027283
    -2.112154846 -1.275387449 19.211151144     0.000339275  0.000250903  0.052107060

 POSITION                                       TOTAL-FORCE (eV/Angst)
 -----------------------------------------------------------------------------------
      3.63227      4.85398      1.32720        -0.000742      0.002680      0.001455
      4.03865      5.54666      2.60762         0.005247     -0.002203      0.000089
      2.17600      1.23231      3.20489        -0.000322      0.001929     -0.002169
      2.48088     -0.27463     11.30617        -0.006447      0.001704     -0.002927
     -0.57182      1.48405     11.25669        -0.012053     -0.000234      0.003466
     -0.05204      6.32516      1.06278         0.002516      0.001967     -0.000078
      4.23947      5.76836      8.15691        -0.007442      0.006122     -0.005938
      1.41729      1.58121      7.90432        -0.004442     -0.005171      0.006318
      2.10199      0.25747     12.32288         0.005987     -0.008164     -0.005274
      4.38014     -0.44984      8.82329         0.011772     -0.008972      0.003930
      1.21259      1.17004      9.02356         0.000995      0.001047      0.002711
     -1.51681      1.43720     12.00701         0.006327     -0.004380     -0.002373
      4.53365      1.99487      1.60971         0.001299      0.002637      0.002348
      4.93155      2.69426      2.88803        -0.000618     -0.001684      0.000835
      1.12537      4.84857      2.94481        -0.001630     -0.001674     -0.000191
      2.23860      3.20367     11.17527        -0.005551      0.000817     -0.002959
     -1.54644      4.90112     11.07811        -0.000212     -0.002151     -0.008087
      0.98069      2.71358      1.33353         0.003005      0.004935     -0.001942
      4.13321      2.75556      8.94763         0.000945     -0.003908     -0.003259
      0.63261      4.96425      7.91859        -0.001772     -0.003685      0.009663
      1.86613      3.52976     12.28002         0.006776     -0.001191     -0.000430
      4.86640      2.47962      8.02724         0.000427     -0.002768     -0.001732
      0.68947      4.41767      8.99429         0.000609      0.006336     -0.015171
     -1.22095      4.50949     12.17406        -0.002704     -0.001160      0.000721
      3.17292      5.64279     14.65340         0.000947      0.000563      0.001030
      2.75120      3.57078      5.55610        -0.000788     -0.000845     -0.001295
      3.71251      2.74841     17.87841         0.002937      0.002215      0.000238
      0.39629      2.16359     14.98933         0.001409     -0.000147      0.001140
      1.36317     -0.90740     18.26044         0.002607      0.002145      0.000546
     -0.29010      0.53311      5.20375        -0.001336     -0.000440     -0.001090
      2.99988      0.19175      5.53279         0.000640     -0.002169     -0.000436
     -1.92252     -0.49905     17.97145         0.000065      0.007666      0.003014
     -0.03570      5.49070     14.99537        -0.000887      0.006378      0.001927
      0.53849      2.32804     18.22230         0.001235      0.004086      0.000194
     -0.54292      3.92809      5.23196        -0.006201     -0.006996      0.000601
      3.61939      2.32810     14.69345         0.001634      0.008353      0.003572
      0.14380      1.03230      2.47933        -0.002531     -0.005815      0.005424
      3.05040     -0.11194      1.81482        -0.000187      0.002780      0.000773
     -0.51392      4.25796      1.50679        -0.004779      0.000817      0.002216
      2.62499      3.30551      2.76297         0.003265     -0.001417      0.003135
 -----------------------------------------------------------------------------------
    total drift:                               -0.000826     -0.008700      0.000758
```

The levels, in eV, are:

```
on the mesh  k = 0.0000 0.0000 0.0000  spin 2  highest filled 0.6824  lowest empty 1.0520
on the mesh  k = 0.3333 0.0000 0.0000  spin 2  highest filled 0.6772  lowest empty 1.0455
at an edge   k = 0.5000 0.0000 0.0000  spin 1  highest filled 0.6759  lowest empty 1.2559
at an edge   k = 0.0000 0.0000 0.5000  spin 1  highest filled 0.6801  lowest empty 1.2590
at an edge   k = 0.5000 0.0000 0.0000  spin 2  highest filled 0.6773  lowest empty 1.0424
at an edge   k = 0.0000 0.0000 0.5000  spin 2  highest filled 0.6822  lowest empty 1.0522
```

The gap is 1.0424 − 0.6824 = 0.3600 eV.

The stress that the unstrained cell keeps does work on any strain, which would favour one sign. So the strain energy is the energy less V₀ σ₀:ε, where ε is the whole strain of the relaxed cell. Together, the points are:

| misfit (%) | energy (meV/atom) | strain energy (meV/atom) | from the elastic tensor (meV/atom) | mean tension in the plane (GPa) | strain along the normal (%) | space group | gap (eV) | cell's moment (μB) | largest atom's moment (μB) |
| --- | --- | --- | --- | --- | --- | --- | --- | --- | --- |
| -2.0 | 3.64 | 3.63 | 3.50 | -1.504 | 1.22 | P1 | 0.224 | 12.00 | 0.59 |
| 0.0 | 0.00 | 0.00 | 0.00 | 0.000 | 0.00 | P1 | 0.305 | 12.00 | 0.59 |
| 2.0 | 3.28 | 3.29 | 3.50 | 1.290 | -1.51 | P1 | 0.360 | 12.00 | 0.59 |

The elastic tensor gives this plane a biaxial modulus M of 69.9 GPa, an energy of M e² per volume, and a strain along the normal of -0.71 e. The strain energies depart from that as the response stops being linear.

A strain can split a band edge or change which band it is, so the gap's slope is given for each side, from the unstrained point and the nearest other. For each 1% by which the misfit rises it is +41 meV when squeezed and +27 meV when stretched.

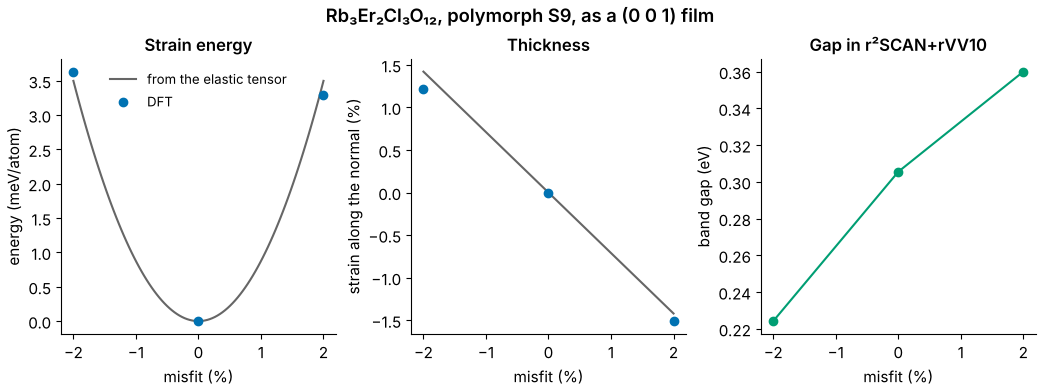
The strain energy of polymorph S9 when its (0 0 1) plane is stretched or squeezed equally in all directions (left), and its strain along the normal (middle) and its gap in DFT (right). The grey lines are what the elastic tensor predicts.

Of the relaxations that are used, 1 stopped short of the limits, with forces of up to 28 meV/Å.

Between 0.00 and 2.00 GPa an atom of O moves by 0.75 Å, so the structure has rearranged, and any fits, slopes and changes of lengths use only the points before that.

Too few pressures are left for a fit.

### Runs that are left out

The relaxation at 1 GPa is left out, since its atoms were still moving when it stopped, with a force of 155 meV/Å. Its last point was:

```
DAV:  14    -0.466814999298E+03    0.71934E-06   -0.48134E-06  3440   0.137E-02
   1 F= -.46681500E+03 E0= -.46681500E+03  d E =-.681976E-13  mag=    12.0000
  in kB       8.95999     8.65160     8.53738    -0.21015     0.01281     0.04074
```

The last point's cell, positions and forces are:

```
  volume of cell :      742.95
      direct lattice vectors                 reciprocal lattice vectors
     6.300502126 -0.055848949  0.085588961     0.158742387  0.027044602  0.015815882
    -1.104947119  6.451633379  0.058174865     0.001268976  0.155146299  0.007823115
    -1.665843432 -0.907728323 18.272083031    -0.000747611 -0.000620637  0.054629307

 POSITION                                       TOTAL-FORCE (eV/Angst)
 -----------------------------------------------------------------------------------
      3.71934      4.96874      1.33712        -0.001190     -0.000017     -0.000079
      4.09479      5.58316      2.66204        -0.001290     -0.000716     -0.000347
      2.29988      1.39932      3.18210        -0.000262     -0.000823     -0.001087
      2.75138     -0.26128     10.90542         0.017357      0.001823      0.004469
     -0.52837      1.48312     10.41794        -0.060098     -0.020123      0.068913
      1.22812     -0.04127      0.92092        -0.000732     -0.000108      0.000176
      4.38737      5.83417      8.10326         0.085558     -0.018012     -0.021371
      1.32637      1.71506      7.75539        -0.070780      0.091951     -0.103296
      1.94272      0.11244     11.72158        -0.012214     -0.006988     -0.004525
      4.35789     -0.42758      8.41221        -0.084294      0.014459      0.015611
      1.66277      1.08204      8.72893         0.073455     -0.090057      0.096441
     -1.14219      1.31669     11.44637         0.059097      0.020734     -0.066710
      4.62418      2.16214      1.57637        -0.000937     -0.000059      0.000300
      4.99225      2.77595      2.90328        -0.003083     -0.001474      0.001760
      1.19031      4.95077      2.93271        -0.000154     -0.000691     -0.001049
      2.38692      3.00102     11.12024         0.048432     -0.020568     -0.031488
     -1.67556      4.94195     10.68023         0.004613     -0.036450      0.043189
      1.21855      2.86402      1.24321        -0.001189     -0.000084     -0.000038
      3.93979      2.95315      8.69695        -0.049029      0.019167      0.068631
      0.72647      4.69211      7.89920        -0.003618      0.002914     -0.004444
      1.39643      3.36468     11.71056        -0.051581      0.014118      0.032470
      4.72605      2.47834      7.91360         0.055967     -0.017803     -0.073797
      0.59823      4.26608      9.02164        -0.001011      0.002127      0.003115
     -1.27100      4.28036     11.60578        -0.008206      0.032792     -0.042045
      3.02507      5.27976     13.98101         0.002988      0.001415      0.002190
      2.78390      3.65263      5.56520         0.000441      0.003734     -0.002685
     -2.00564      3.29431     16.85334        -0.001376     -0.000240      0.002887
      0.41966      1.81509     14.32257         0.001996      0.001046      0.002634
      2.02439     -0.32573     17.24718        -0.002608     -0.000657      0.004756
     -0.19049      0.71120      5.09323         0.001776     -0.000166     -0.000828
      3.00714      0.34998      5.51148         0.000790      0.002589     -0.002637
     -1.19252      0.12627     16.85653        -0.001015      0.000018      0.002085
     -0.10317      5.04705     14.39006         0.004628      0.003875      0.002022
      1.18163      2.79682     17.30444        -0.000203      0.000589      0.000374
     -0.41253      4.01579      5.16458        -0.000022     -0.000174     -0.000223
      3.55159      2.04354     13.97116         0.002726      0.002618      0.003031
      0.32111      1.18565      2.39733        -0.000611      0.000054      0.000451
      3.20295      0.16666      1.70472        -0.002514     -0.000015      0.001217
     -0.30983      4.35144      1.39105        -0.000268     -0.000613      0.000512
      2.72461      3.46485      2.78188        -0.001538     -0.000185     -0.000585
 -----------------------------------------------------------------------------------
    total drift:                               -0.010137      0.004477      0.004802
```

The relaxation at 4 GPa is left out, since its atoms were still moving when it stopped, with a force of 174 meV/Å. By then one Rb–O contact had come from 4.29 Å at rest to a bond's 3.36, so the structure was rearranging. Its last point was:

```
DAV:  14    -0.465860883040E+03   -0.11405E-05   -0.50428E-06  3224   0.144E-02
   1 F= -.46586088E+03 E0= -.46586088E+03  d E =-.113385E-10  mag=    12.0000
  in kB      38.83501    38.40023    38.36285    -0.30899     0.24635    -0.23704
```

The last point's cell, positions and forces are:

```
  volume of cell :      672.57
      direct lattice vectors                 reciprocal lattice vectors
     6.241893355 -0.096386417  0.126048603     0.160322254  0.028579557  0.016186378
    -1.135720982  6.342512335  0.050360642     0.002270534  0.158006204  0.008387395
    -1.558905940 -0.879675284 16.993797896    -0.001195892 -0.000680231  0.058700082

 POSITION                                       TOTAL-FORCE (eV/Angst)
 -----------------------------------------------------------------------------------
      3.73679      4.98142      1.20262         0.000220     -0.000447     -0.001035
      4.08904      5.53994      2.55628         0.001289     -0.000361      0.001684
      2.35080      1.44562      3.06431         0.001395      0.000086     -0.000414
      2.82914     -0.21741     10.15858         0.104525      0.004354     -0.033301
     -0.40825      1.39162      9.63273        -0.016405     -0.018513      0.034812
      1.29822      0.02859      0.79988         0.000534      0.000034     -0.000669
     -1.76195      5.74324      7.56092        -0.005104     -0.012061     -0.002172
      1.20414      1.91600      7.46856        -0.039824      0.056639     -0.025345
      1.76286     -0.05594     10.70017        -0.106965     -0.001208      0.035130
      3.31612      5.76049      7.98867         0.004111      0.010448      0.002794
      1.85356      1.00941      7.93310         0.039100     -0.054304      0.021816
     -0.99149      0.95393     10.59634         0.018208      0.014903     -0.034337
      4.65669      2.18512      1.46764         0.000637     -0.001071     -0.000977
      5.00040      2.74054      2.82371         0.002155      0.000222      0.000609
      1.20430      4.94529      2.82650         0.000441      0.000147     -0.000163
      2.13552      2.78758     10.22949         0.111249     -0.091315     -0.098150
     -1.77423      4.74956     10.19313         0.013670     -0.046728      0.002683
      1.29508      2.88443      1.10304         0.000573      0.000059      0.000078
      3.98190      2.79080      8.26787        -0.045233      0.031669      0.055647
      0.86368      4.65067      7.57264        -0.030027     -0.012026      0.042562
      1.33813      3.38928     10.90992        -0.113006      0.092597      0.094986
      4.65205      2.26659      7.41284         0.046511     -0.029083     -0.054395
      0.32061      4.28478      8.58744         0.028934      0.012588     -0.046459
     -1.46796      3.68657     10.67436        -0.011520      0.043866      0.000226
      2.84184      4.98483     13.01745        -0.003437     -0.001391      0.002552
      2.80901      3.62928      5.39537         0.002720     -0.002799     -0.001429
     -1.87294      3.31258     15.52450         0.000827      0.001022     -0.000276
      0.33276      1.71069     13.11782         0.000279      0.000684      0.003762
      2.10252     -0.12928     15.86061         0.000578      0.001048      0.000339
     -0.09082      0.74575      4.92838         0.002684     -0.004169     -0.001974
      3.08124      0.35080      5.30916        -0.005945      0.003090      0.002021
     -1.08834      0.23274     15.58141        -0.001674     -0.000714     -0.000109
     -0.26129      4.88742     13.19128         0.001527     -0.002582     -0.000013
      1.28611      2.94757     15.89038        -0.000986     -0.001779      0.000415
     -0.35303      3.99699      5.00278         0.001117      0.007278      0.001552
      3.42212      1.77595     12.91288         0.001925     -0.000299     -0.001053
      0.38926      1.22265      2.29226        -0.000606      0.000053      0.000986
      3.25396      0.25989      1.56379        -0.000714      0.000739     -0.001239
     -0.25657      4.33187      1.26584        -0.001315     -0.000444      0.000592
      2.75642      3.49525      2.66010        -0.002446     -0.000234     -0.001735
 -----------------------------------------------------------------------------------
    total drift:                               -0.001803     -0.002680      0.000377
```

### How far to trust it

These runs follow this polymorph alone, in its own cell and symmetry, so they would miss most transitions. These gaps are those of r²SCAN+rVV10, which are usually too small, so their changes mean more than their sizes.
